# Inelastic neutron scattering: Li4MgN2O8, polymorph F1

The nominal charges in Li4MgN2O8 are Li +1, Mg +2, N +5 and O -2.

The phonons here are calculated in the learned interatomic potential that was used for the structure search.

A neutron that creates a phonon loses that phonon's energy, so the scattering at each momentum transfer Q maps the spectrum. For one mode of angular frequency ω and eigenvector e, the strength is |Σ b·exp(−Q·U·Q/2)·(Q·e)/√m|²·(n + 1)·ħ/(2ω). Σ runs over the primitive cell's N atoms, b is the natural element's coherent scattering length in pymatgen's table, U the atom's mean square displacement, m its mass and n the mode's occupation. The dynamical matrix is taken at Q with the atoms' positions in its phases, so e already holds the phase factor through which the atoms interfere. S(Q, E) is the sum of the strengths in an energy bin, averaged over the directions of Q, and divided by N and by the bin's width. Modes under 0.1 THz are left out.

Polymorph F1 is an ensemble of orderings. This covers ordering F1-1 (P-1, 60 atoms) and ordering F1-4 (P1, 60 atoms), which stand for 88% and 11% of its weight at 300 K, each for itself and for any uncalculated orderings that are assigned to it.

## Ordering F1-1

The phonons are the learned potential's, from a supercell of 3420 atoms. In each of 40 shells of Q, 0.25 1/Å thick, 100 vectors were drawn at random. The table gives S(Q, E) in thousandths of fm² per meV and atom, averaged over ranges of Q in 1/Å. Empty rows are skipped. Below the optical modes the scattering comes from few of the vectors, and is the least sure. Warming fills the low modes, but its thermal factor also weakens every one-phonon line, so the warm spectrum can lie under the cold one at high energies.

| Energy (meV) | 20 K, Q 0 to 2 | 20 K, Q 2 to 4 | 20 K, Q 4 to 6 | 20 K, Q 6 to 8 | 20 K, Q 8 to 10 | 300 K, Q 2 to 10 |
| --- | --- | --- | --- | --- | --- | --- |
| 0.0 to 2.6 | 0.1 | 10.1 | 1.3 | 7.7 | 9.7 | 57.6 |
| 2.6 to 5.2 | 0.7 | 7.0 | 15.9 | 25.1 | 20.9 | 74.5 |
| 5.2 to 7.8 | 1.6 | 11.7 | 36.8 | 58.5 | 75.6 | 131.1 |
| 7.8 to 10.4 | 3.2 | 17.5 | 46.7 | 103.7 | 117.1 | 154.1 |
| 10.4 to 13.0 | 4.8 | 28.9 | 74.8 | 152.3 | 192.5 | 193.7 |
| 13.0 to 15.6 | 8.2 | 41.2 | 122.8 | 236.3 | 288.0 | 254.0 |
| 15.6 to 18.2 | 8.8 | 38.4 | 125.8 | 225.6 | 285.3 | 219.4 |
| 18.2 to 20.8 | 7.0 | 35.3 | 96.7 | 177.1 | 230.8 | 154.4 |
| 20.8 to 23.4 | 7.1 | 32.6 | 86.0 | 158.0 | 205.1 | 129.8 |
| 23.4 to 26.0 | 7.8 | 30.6 | 82.6 | 146.3 | 195.7 | 115.4 |
| 26.0 to 28.6 | 3.8 | 16.7 | 42.7 | 77.3 | 107.0 | 59.1 |
| 28.6 to 31.2 | 1.9 | 9.1 | 23.1 | 41.3 | 58.5 | 31.4 |
| 31.2 to 33.8 | 1.1 | 6.2 | 15.1 | 28.2 | 38.1 | 21.0 |
| 33.8 to 36.4 | 0.4 | 3.3 | 6.9 | 13.3 | 20.0 | 10.2 |
| 36.4 to 39.0 | 0.6 | 6.0 | 13.7 | 26.4 | 35.8 | 18.5 |
| 39.0 to 41.6 | 0.6 | 5.1 | 11.2 | 20.3 | 26.1 | 13.8 |
| 41.6 to 44.2 | 0.6 | 6.5 | 14.3 | 28.1 | 36.8 | 19.0 |
| 44.2 to 46.8 | 0.7 | 5.7 | 14.1 | 24.4 | 35.5 | 17.6 |
| 46.8 to 49.4 | 0.7 | 4.8 | 13.0 | 22.4 | 33.8 | 16.1 |
| 49.4 to 52.0 | 0.6 | 4.2 | 10.5 | 17.3 | 27.9 | 13.0 |
| 52.0 to 54.6 | 0.5 | 3.4 | 8.6 | 15.2 | 21.5 | 10.4 |
| 54.6 to 57.2 | 0.4 | 1.9 | 5.6 | 9.9 | 13.7 | 6.7 |
| 57.2 to 59.8 | 0.5 | 2.8 | 8.3 | 12.8 | 19.2 | 9.2 |
| 59.8 to 62.4 | 0.7 | 3.4 | 9.3 | 15.8 | 23.1 | 10.9 |
| 62.4 to 65.0 | 0.6 | 3.6 | 9.4 | 16.4 | 23.9 | 11.2 |
| 65.0 to 67.6 | 0.4 | 2.3 | 6.6 | 10.6 | 15.9 | 7.4 |
| 67.6 to 70.2 | 0.4 | 1.5 | 3.9 | 6.9 | 10.4 | 4.8 |
| 70.2 to 72.8 | 0.3 | 1.5 | 4.4 | 6.5 | 10.2 | 4.7 |
| 72.8 to 75.4 | 0.3 | 1.2 | 3.6 | 5.4 | 8.6 | 3.9 |
| 75.4 to 78.0 | 0.3 | 1.1 | 2.8 | 4.7 | 8.1 | 3.4 |
| 78.0 to 80.6 | 0.2 | 1.0 | 2.5 | 4.8 | 6.9 | 3.1 |
| 80.6 to 83.2 | 0.1 | 0.5 | 1.1 | 2.0 | 2.9 | 1.3 |
| 83.2 to 85.8 | 0.0 | 0.0 | 0.0 | 0.1 | 0.1 | 0.0 |
| 85.8 to 88.4 | 0.0 | 0.3 | 1.3 | 1.8 | 2.4 | 0.9 |
| 88.4 to 91.0 | 0.9 | 4.1 | 24.0 | 40.3 | 47.4 | 18.3 |
| 93.6 to 96.2 | 0.9 | 3.9 | 23.4 | 36.2 | 44.0 | 17.0 |
| 101.4 to 104.0 | 0.0 | 1.4 | 4.7 | 6.6 | 10.6 | 4.1 |
| 104.0 to 106.6 | 0.9 | 13.0 | 39.4 | 65.6 | 98.5 | 37.9 |
| 135.2 to 137.8 | 0.7 | 2.2 | 7.9 | 12.5 | 16.5 | 6.2 |
| 137.8 to 140.4 | 0.7 | 1.6 | 6.2 | 9.2 | 13.1 | 4.7 |
| 174.1 to 176.7 | 0.3 | 4.6 | 7.2 | 14.9 | 26.8 | 9.0 |
| 176.7 to 179.3 | 0.6 | 6.5 | 9.7 | 18.0 | 34.7 | 11.8 |
| 179.3 to 181.9 | 0.5 | 6.1 | 10.4 | 19.3 | 35.6 | 12.2 |
| 181.9 to 184.5 | 0.2 | 3.5 | 5.4 | 11.4 | 19.2 | 6.8 |
| 184.5 to 187.1 | 0.2 | 2.4 | 3.4 | 6.6 | 13.2 | 4.4 |
| 187.1 to 189.7 | 0.1 | 1.4 | 2.1 | 3.9 | 7.7 | 2.6 |
| 189.7 to 192.3 | 0.1 | 0.9 | 1.4 | 2.1 | 4.6 | 1.6 |
| 192.3 to 194.9 | 0.1 | 1.3 | 1.4 | 2.8 | 6.4 | 2.1 |
| 194.9 to 197.5 | 0.0 | 0.0 | 0.0 | 0.0 | 0.0 | 0.0 |

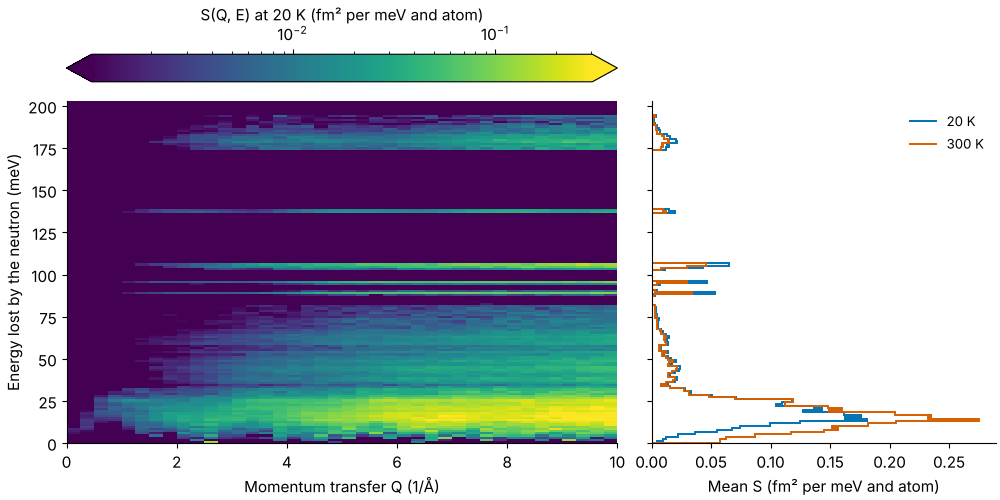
The coherent one-phonon scattering by a powder of ordering F1-1 at 20 K (left, on a logarithmic scale), and its mean over Q from 2 to 10 1/Å at two temperatures (right). The speckle comes from sampling 100 vectors in each shell of Q.

These are the peaks of the mean spectrum at 20 K. A peak is a bin, 1.30 meV wide, that stands over three combined standard errors above the dip between it and any higher one. The search starts after the first bin that lies wholly above 0.1 THz, and at most the ten highest are listed.

| Energy (meV) | THz | S (fm² per meV and atom) | Standard error of S over ten batches of directions |
| --- | --- | --- | --- |
| 13.6 | 3.30 | 0.1814 | ±0.0045 |
| 20.1 | 4.87 | 0.1430 | ±0.0033 |
| 25.3 | 6.13 | 0.1180 | ±0.0023 |
| 38.3 | 9.27 | 0.0213 | ±0.0005 |
| 44.8 | 10.84 | 0.0240 | ±0.0004 |
| 48.7 | 11.78 | 0.0202 | ±0.0005 |
| 89.0 | 21.52 | 0.0535 | ±0.0011 |
| 95.5 | 23.10 | 0.0470 | ±0.0007 |
| 105.9 | 25.61 | 0.0653 | ±0.0016 |
| 178.7 | 43.21 | 0.0218 | ±0.0006 |

## Ordering F1-4

The phonons are the learned potential's, from a supercell of 3420 atoms. In each of 40 shells of Q, 0.25 1/Å thick, 100 vectors were drawn at random. The table gives S(Q, E) in thousandths of fm² per meV and atom, averaged over ranges of Q in 1/Å. Empty rows are skipped. Below the optical modes the scattering comes from few of the vectors, and is the least sure. Warming fills the low modes, but its thermal factor also weakens every one-phonon line, so the warm spectrum can lie under the cold one at high energies.

| Energy (meV) | 20 K, Q 0 to 2 | 20 K, Q 2 to 4 | 20 K, Q 4 to 6 | 20 K, Q 6 to 8 | 20 K, Q 8 to 10 | 300 K, Q 2 to 10 |
| --- | --- | --- | --- | --- | --- | --- |
| 0.0 to 2.6 | 0.2 | 5.2 | 5.7 | 3.2 | 59.2 | 136.2 |
| 2.6 to 5.2 | 0.6 | 6.4 | 11.1 | 36.8 | 29.0 | 91.0 |
| 5.2 to 7.8 | 1.6 | 14.8 | 32.6 | 59.8 | 96.0 | 142.7 |
| 7.8 to 10.4 | 3.1 | 16.2 | 43.5 | 109.0 | 112.9 | 150.7 |
| 10.4 to 13.0 | 4.9 | 27.9 | 79.4 | 168.0 | 191.2 | 200.9 |
| 13.0 to 15.6 | 8.0 | 40.5 | 123.0 | 247.4 | 298.3 | 259.5 |
| 15.6 to 18.2 | 8.8 | 38.4 | 120.7 | 227.7 | 275.4 | 213.2 |
| 18.2 to 20.8 | 7.7 | 36.7 | 94.4 | 179.4 | 242.7 | 155.9 |
| 20.8 to 23.4 | 6.3 | 31.3 | 81.8 | 153.2 | 192.8 | 123.6 |
| 23.4 to 26.0 | 7.7 | 31.0 | 81.0 | 146.4 | 192.6 | 113.7 |
| 26.0 to 28.6 | 4.2 | 18.5 | 46.8 | 87.3 | 113.5 | 64.8 |
| 28.6 to 31.2 | 1.8 | 8.9 | 21.5 | 40.2 | 55.1 | 29.7 |
| 31.2 to 33.8 | 1.1 | 6.1 | 15.4 | 30.1 | 39.9 | 22.2 |
| 33.8 to 36.4 | 0.4 | 4.4 | 10.5 | 19.7 | 26.7 | 14.4 |
| 36.4 to 39.0 | 0.6 | 5.0 | 11.4 | 21.9 | 30.0 | 15.7 |
| 39.0 to 41.6 | 0.6 | 5.9 | 13.7 | 25.2 | 33.3 | 17.4 |
| 41.6 to 44.2 | 0.6 | 6.1 | 13.7 | 25.7 | 32.4 | 17.1 |
| 44.2 to 46.8 | 0.7 | 5.1 | 12.4 | 22.8 | 32.0 | 15.7 |
| 46.8 to 49.4 | 0.7 | 5.0 | 13.2 | 22.3 | 32.5 | 15.9 |
| 49.4 to 52.0 | 0.6 | 3.8 | 9.9 | 17.6 | 25.4 | 12.2 |
| 52.0 to 54.6 | 0.5 | 3.3 | 8.5 | 15.3 | 22.1 | 10.6 |
| 54.6 to 57.2 | 0.5 | 2.8 | 7.7 | 13.0 | 18.4 | 9.0 |
| 57.2 to 59.8 | 0.5 | 3.0 | 8.1 | 14.3 | 20.1 | 9.6 |
| 59.8 to 62.4 | 0.5 | 3.0 | 8.3 | 13.8 | 20.9 | 9.7 |
| 62.4 to 65.0 | 0.6 | 3.7 | 9.7 | 17.4 | 25.1 | 11.6 |
| 65.0 to 67.6 | 0.5 | 2.5 | 6.6 | 10.9 | 16.7 | 7.7 |
| 67.6 to 70.2 | 0.5 | 1.9 | 5.2 | 8.7 | 12.8 | 5.9 |
| 70.2 to 72.8 | 0.3 | 1.2 | 3.5 | 5.2 | 7.8 | 3.7 |
| 72.8 to 75.4 | 0.2 | 1.1 | 3.0 | 4.6 | 7.5 | 3.3 |
| 75.4 to 78.0 | 0.2 | 0.9 | 2.5 | 4.1 | 7.0 | 2.9 |
| 78.0 to 80.6 | 0.3 | 1.3 | 2.8 | 4.9 | 7.9 | 3.4 |
| 80.6 to 83.2 | 0.1 | 0.5 | 1.2 | 2.1 | 3.1 | 1.4 |
| 83.2 to 85.8 | 0.0 | 0.0 | 0.0 | 0.0 | 0.0 | 0.0 |
| 85.8 to 88.4 | 0.0 | 0.2 | 1.0 | 1.3 | 1.9 | 0.7 |
| 88.4 to 91.0 | 0.9 | 4.1 | 24.5 | 38.8 | 47.4 | 18.0 |
| 93.6 to 96.2 | 0.9 | 3.9 | 23.5 | 36.5 | 46.5 | 17.3 |
| 101.4 to 104.0 | 0.0 | 1.5 | 4.5 | 6.5 | 11.6 | 4.2 |
| 104.0 to 106.6 | 0.9 | 12.5 | 40.3 | 63.7 | 96.4 | 37.0 |
| 135.2 to 137.8 | 1.0 | 2.8 | 10.7 | 15.9 | 24.0 | 8.3 |
| 137.8 to 140.4 | 0.3 | 0.9 | 3.5 | 5.4 | 8.0 | 2.8 |
| 171.6 to 174.2 | 0.0 | 0.6 | 1.0 | 2.1 | 3.9 | 1.3 |
| 174.2 to 176.8 | 0.2 | 3.8 | 5.7 | 11.9 | 20.1 | 7.0 |
| 176.8 to 179.4 | 0.6 | 7.2 | 11.1 | 20.3 | 38.0 | 13.0 |
| 179.4 to 182.0 | 0.4 | 6.1 | 9.2 | 17.0 | 33.0 | 11.0 |
| 182.0 to 184.6 | 0.3 | 3.5 | 5.5 | 9.8 | 19.5 | 6.5 |
| 184.6 to 187.2 | 0.1 | 2.2 | 3.8 | 5.5 | 12.5 | 4.1 |
| 187.2 to 189.7 | 0.1 | 1.5 | 2.1 | 4.2 | 6.9 | 2.5 |
| 189.7 to 192.3 | 0.1 | 0.8 | 1.2 | 2.7 | 3.9 | 1.5 |
| 192.3 to 194.9 | 0.1 | 1.1 | 1.4 | 2.5 | 7.4 | 2.1 |
| 194.9 to 197.5 | 0.0 | 0.0 | 0.1 | 0.0 | 0.0 | 0.0 |

These are the peaks of the mean spectrum at 20 K. A peak is a bin, 1.30 meV wide, that stands over three combined standard errors above the dip between it and any higher one. The search starts after the first bin that lies wholly above 0.1 THz, and at most the ten highest are listed.

| Energy (meV) | THz | S (fm² per meV and atom) | Standard error of S over ten batches of directions |
| --- | --- | --- | --- |
| 13.6 | 3.30 | 0.1918 | ±0.0046 |
| 20.1 | 4.87 | 0.1459 | ±0.0030 |
| 25.3 | 6.13 | 0.1150 | ±0.0021 |
| 40.9 | 9.90 | 0.0214 | ±0.0003 |
| 47.4 | 11.47 | 0.0199 | ±0.0002 |
| 89.0 | 21.53 | 0.0538 | ±0.0008 |
| 95.5 | 23.10 | 0.0481 | ±0.0009 |
| 105.9 | 25.61 | 0.0642 | ±0.0022 |
| 137.1 | 33.15 | 0.0267 | ±0.0004 |
| 178.7 | 43.21 | 0.0223 | ±0.0006 |

## Limits

As a test, six supercells were drawn from the harmonic phonons' own distribution of displacements, with zero-point motion. This is the rms force that the harmonic constants miss in them, as a share of the whole, at the first of 100, 300 and 600 K where it passes 40%. The test's supercell is smaller than the phonons', and has harmonic constants of its own. A large share need not shift an element's mean frequency much.

| T (K) | All atoms of ordering F1-1 | Li | N | O | Mg |
| --- | --- | --- | --- | --- | --- |
| 300 | 28% | 41% | 21% | 33% | 25% |
| 600 | 42% | 60% | 26% | 48% | 31% |

| T (K) | All atoms of ordering F1-4 | Li | N | O | Mg |
| --- | --- | --- | --- | --- | --- |
| 600 | 41% | 51% | 27% | 48% | 29% |

The bars cover the sampling alone. Incoherent scattering, absorption, scattering by several phonons and the modes' widths are left out, as is which Q and E an instrument can reach. In ordering F1-1 42% of the rms force at 600 K isn't harmonic, so its values at that temperature and above are rough. For Li in ordering F1-1 41% of the rms force isn't harmonic at 300 K, so that element's motion is rough from there. In ordering F1-4 41% of the rms force at 600 K isn't harmonic, so its values at that temperature and above are rough. No separate long-range electric term is added to the phonons, so the splitting of longitudinal from transverse optical modes is missing at Γ and rough near it.
